# The search for the structures of Ba12Mg7Be2As6Cl24

The nominal charges in Ba12Mg7Be2As6Cl24 are Ba +2, Mg +2, Be +2, As -3 and Cl -1. A search relaxed 40304 starts, in cells of up to 51 atoms, and found 5076 distinct states, numbered from the lowest. These energies come from a learned interatomic potential, not from DFT, and are for static structures at zero pressure. They are in meV per atom above the lowest state. A structure is given by its space group, its conventional cell in Å and degrees, and one atom of each site, with its Wyckoff position and fractional coordinates. Wave vectors and meshes refer to the primitive cell that was calculated, which isn't always the one printed. An atom's neighbours are those within 1.2 times the distance of its nearest, with each distance scaled by the two atoms' covalent radii, and any within the sum of those radii.

## The course of the search

Of the states, 2 lie within 5 meV/atom of the lowest, 9 within 10, 243 within 25, 1371 within 50 and 3583 within 100. After the first search, 3 more lineages each began from starts of their own, and then all were merged. Before the merger the first search ended at +13.0 meV/atom, and the others at +37.6, +45.6 and +6.9. No start reached the lowest state directly: it came from changing or reordering another, so a lower state may well exist. Within 50 meV/atom of it, starts reached 1367 states, 1024 of them only once and 90 twice. By the Chao1 estimate about 5756 more in that range were missed.

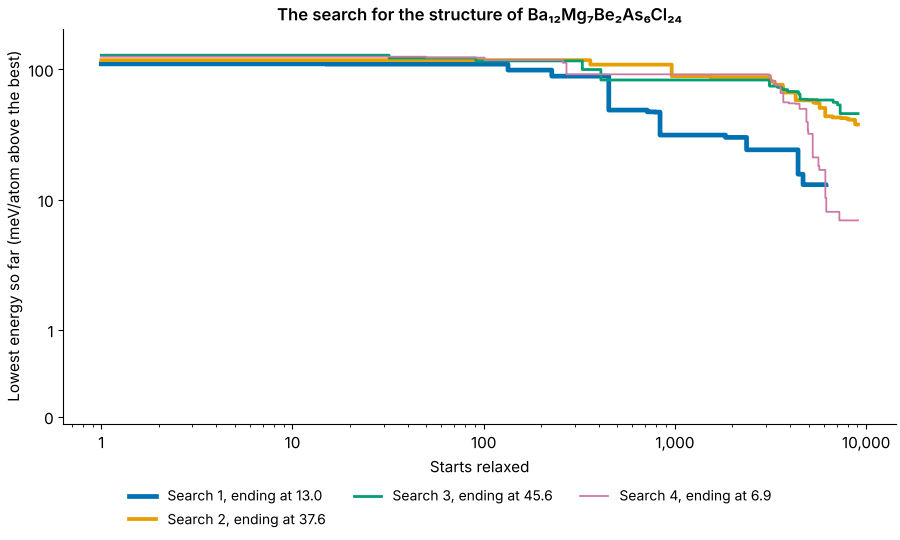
The lowest energy against the number of starts in 4 independent searches, which ended at 13.0, 37.6, 45.6 and 6.9 meV/atom above the lowest state. They were then merged, and 6,930 more starts, not shown, lowered it by 6.9 meV/atom. The energy axis is linear up to 1 meV/atom and logarithmic above.

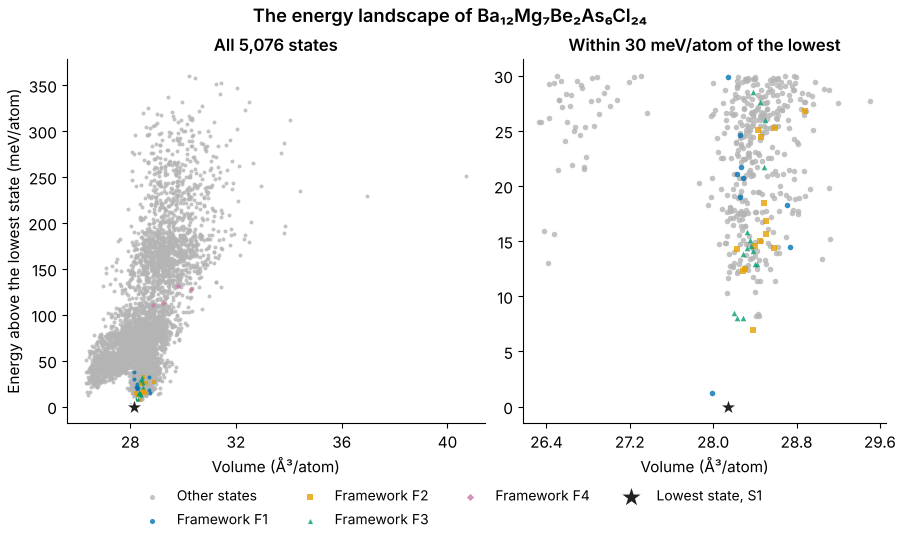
The energy and volume of the 5,076 states that the search relaxed fully, of which 432 lie within 30 meV/atom of the lowest. The lowest, S1, has space group P1 and 28.15 Å³/atom. Only the lower starts were followed to the end, so high states are under-counted. A framework's colour marks any state that loosely matches its geometry, in a cell of any size.

## The low-lying structures

S1, with 51 atoms in the cell that was calculated:
P1; a 7.127, b 11.708, c 17.234, α 89.6, β 86.7, γ 89.7
Ba 0.640 0.134 0.918
Ba 0.598 0.931 0.181
Ba 0.650 0.740 0.766
Ba 0.052 0.085 0.367
Ba 0.617 0.543 0.046
Ba 0.113 0.241 0.107
Ba 0.590 0.337 0.304
Ba 0.178 0.040 0.723
Ba 0.128 0.833 0.980
Ba 0.143 0.446 0.846
Ba 0.082 0.625 0.257
Ba 0.707 0.313 0.665
Mg 0.251 0.754 0.583
Mg 0.927 0.777 0.465
Mg 0.425 0.901 0.447
Mg 0.732 0.984 0.554
Mg 0.978 0.409 0.473
Mg 0.516 0.614 0.446
Mg 0.309 0.465 0.575
Be 0.286 0.101 0.521
Be 0.441 0.266 0.500
As 0.101 0.950 0.535
As 0.150 0.605 0.476
As 0.618 0.414 0.492
As 0.558 0.108 0.448
As 0.609 0.774 0.543
As 0.155 0.260 0.567
Cl 0.858 0.852 0.335
Cl 0.898 0.527 0.715
Cl 0.351 0.735 0.121
Cl 0.873 0.342 0.979
Cl 0.883 0.643 0.912
Cl 0.345 0.141 0.239
Cl 0.412 0.513 0.699
Cl 0.327 0.856 0.322
Cl 0.857 0.438 0.172
Cl 0.656 0.038 0.682
Cl 0.383 0.342 0.980
Cl 0.405 0.938 0.854
Cl 0.894 0.931 0.845
Cl 0.347 0.441 0.179
Cl 0.207 0.773 0.718
Cl 0.825 0.138 0.231
Cl 0.049 0.352 0.342
Cl 0.369 0.033 0.049
Cl 0.875 0.031 0.046
Cl 0.395 0.639 0.906
Cl 0.932 0.229 0.796
Cl 0.862 0.737 0.122
Cl 0.408 0.241 0.789
Cl 0.626 0.604 0.313
Ba has 7 to 9 As/Cl at 2.97–3.89 Å (uncounted ones from 3.82); Mg has 4 As/Cl at 2.34–2.74 Å; Be has 3 As at 2.15–2.28 Å.
Volume 28.15 Å³/atom. Energy 0.0 meV/atom.
By those neighbours, the Ba polyhedra share corners, edges and faces with one another and form a three-dimensional network; the Mg polyhedra share corners and edges with one another and form chains; the Be polyhedra share edges with one another and form isolated groups. All the bonds between cations and anions together form a three-dimensional network.

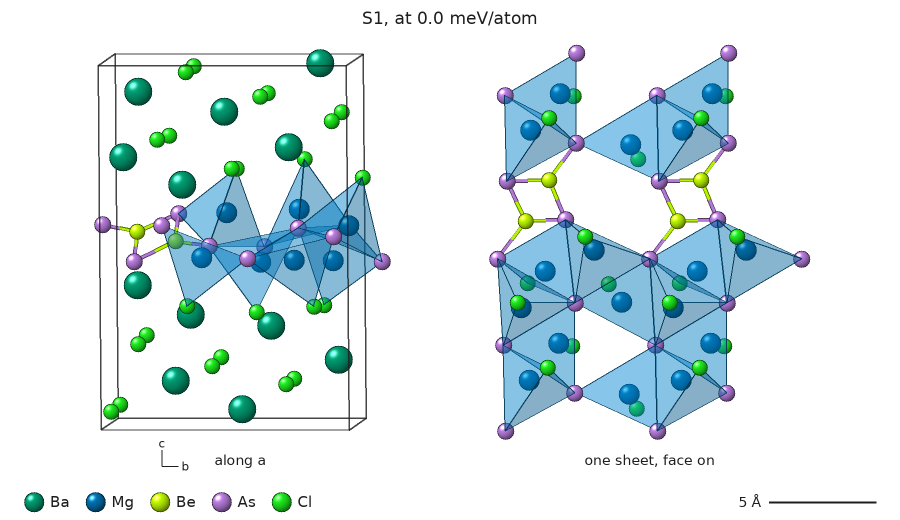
S1, at 0.0 meV/atom, seen along a (left) and as one sheet, face on (right), with its conventional cell outlined. Polyhedra are drawn round Mg, and the bonds of Ba are left out.

S2, with 51 atoms in the cell that was calculated:
P1; a 7.110, b 11.749, c 17.122, α 89.9, β 86.5, γ 89.8
Ba 0.635 0.125 0.922
Ba 0.591 0.924 0.185
Ba 0.647 0.734 0.766
Ba 0.039 0.081 0.373
Ba 0.613 0.534 0.049
Ba 0.107 0.233 0.112
Ba 0.582 0.330 0.310
Ba 0.172 0.029 0.727
Ba 0.121 0.823 0.983
Ba 0.148 0.435 0.848
Ba 0.075 0.618 0.262
Ba 0.707 0.295 0.665
Mg 0.241 0.746 0.585
Mg 0.918 0.768 0.468
Mg 0.423 0.895 0.451
Mg 0.728 0.975 0.559
Mg 0.960 0.404 0.478
Mg 0.505 0.604 0.453
Mg 0.271 0.459 0.592
Be 0.279 0.093 0.526
Be 0.425 0.261 0.506
As 0.096 0.941 0.539
As 0.140 0.597 0.479
As 0.598 0.409 0.501
As 0.556 0.102 0.456
As 0.602 0.767 0.548
As 0.138 0.250 0.568
Cl 0.850 0.847 0.338
Cl 0.958 0.502 0.694
Cl 0.345 0.726 0.125
Cl 0.877 0.630 0.907
Cl 0.871 0.334 0.982
Cl 0.336 0.134 0.245
Cl 0.444 0.504 0.709
Cl 0.321 0.849 0.326
Cl 0.850 0.431 0.175
Cl 0.656 0.023 0.690
Cl 0.379 0.333 0.983
Cl 0.402 0.927 0.857
Cl 0.889 0.922 0.850
Cl 0.342 0.434 0.183
Cl 0.197 0.761 0.722
Cl 0.816 0.131 0.236
Cl 0.034 0.346 0.346
Cl 0.361 0.024 0.053
Cl 0.869 0.023 0.050
Cl 0.389 0.632 0.910
Cl 0.928 0.220 0.800
Cl 0.855 0.728 0.124
Cl 0.404 0.229 0.791
Cl 0.626 0.596 0.319
Ba has 7 to 9 As/Cl at 2.98–3.79 Å (uncounted ones from 3.76); Mg has 4 or 5 As/Cl at 2.34–2.79 Å; Be has 3 As at 2.13–2.25 Å.
Volume 27.99 Å³/atom. Energy +1.2 meV/atom.
By those neighbours, the Ba polyhedra share corners, edges and faces with one another and form a three-dimensional network; the Mg polyhedra share corners and edges with one another and form chains; the Be polyhedra share edges with one another and form isolated groups. All the bonds between cations and anions together form a three-dimensional network.

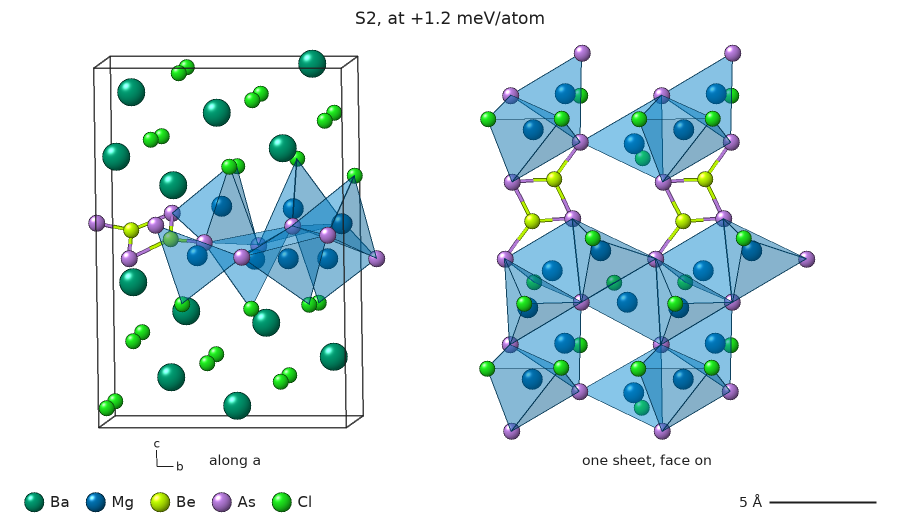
S2, at +1.2 meV/atom, seen along a (left) and as one sheet, face on (right), with its conventional cell outlined. Polyhedra are drawn round Mg, and the bonds of Ba are left out.

S3, with 51 atoms in the cell that was calculated:
P1; a 7.188, b 11.741, c 17.368, α 82.6, β 84.8, γ 89.1
Ba 0.635 0.178 0.918
Ba 0.570 0.928 0.183
Ba 0.649 0.829 0.779
Ba 0.067 0.062 0.379
Ba 0.604 0.559 0.047
Ba 0.091 0.245 0.112
Ba 0.543 0.309 0.311
Ba 0.196 0.123 0.723
Ba 0.114 0.862 0.985
Ba 0.151 0.487 0.852
Ba 0.044 0.605 0.255
Ba 0.739 0.365 0.639
Mg 0.284 0.897 0.558
Mg 0.137 0.738 0.446
Mg 0.777 0.675 0.575
Mg 0.649 0.866 0.442
Mg 0.749 0.065 0.551
Mg 0.611 0.554 0.438
Mg 0.244 0.525 0.559
Be 0.115 0.366 0.470
Be 0.323 0.195 0.510
As 0.932 0.872 0.533
As 0.446 0.706 0.517
As 0.437 0.367 0.500
As 0.480 0.058 0.459
As 0.956 0.543 0.473
As 0.027 0.204 0.548
Cl 0.797 0.836 0.319
Cl 0.642 0.604 0.705
Cl 0.837 0.740 0.118
Cl 0.867 0.370 0.980
Cl 0.881 0.682 0.905
Cl 0.332 0.741 0.120
Cl 0.275 0.871 0.697
Cl 0.253 0.824 0.318
Cl 0.831 0.428 0.176
Cl 0.816 0.129 0.246
Cl 0.376 0.368 0.981
Cl 0.396 0.995 0.862
Cl 0.905 0.990 0.848
Cl 0.323 0.436 0.174
Cl 0.634 0.086 0.683
Cl 0.335 0.130 0.237
Cl 0.096 0.340 0.351
Cl 0.092 0.537 0.681
Cl 0.349 0.052 0.050
Cl 0.383 0.682 0.907
Cl 0.923 0.292 0.792
Cl 0.853 0.052 0.051
Cl 0.426 0.312 0.779
Cl 0.584 0.576 0.303
Ba has 7 to 9 As/Cl at 3.01–3.75 Å (uncounted ones from 3.62); Mg has 4 As/Cl at 2.32–2.72 Å; Be has 3 or 4 As/Cl at 2.14–2.41 Å.
Volume 28.39 Å³/atom. Energy +6.9 meV/atom.
By those neighbours, the Ba polyhedra share corners, edges and faces with one another and form a three-dimensional network; the Mg polyhedra share corners and edges with one another and form chains; the Be polyhedra share edges with one another and form isolated groups. All the bonds between cations and anions together form a three-dimensional network.

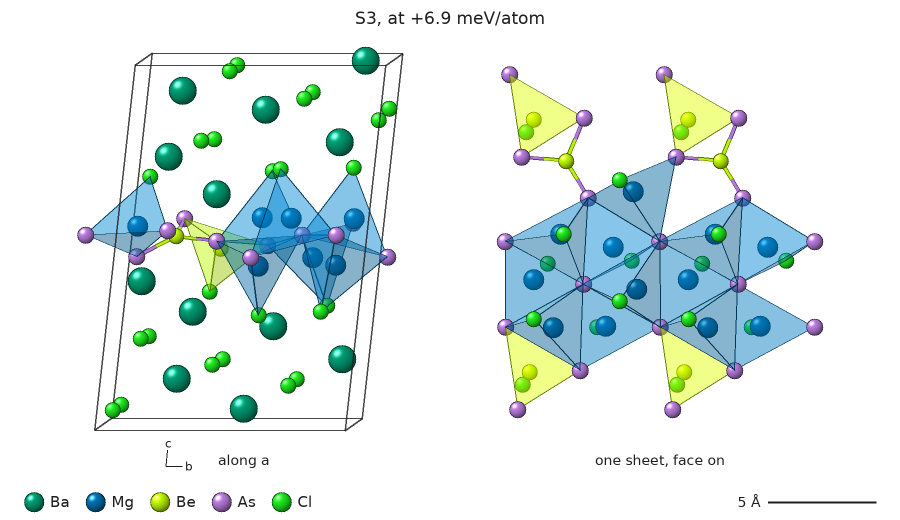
S3, at +6.9 meV/atom, seen along a (left) and as one sheet, face on (right), with its conventional cell outlined. Polyhedra are drawn round Mg and Be where four to nine neighbours enclose it, and the bonds of Ba are left out.

S4, with 51 atoms in the cell that was calculated:
P1; a 7.115, b 11.732, c 17.481, α 82.5, β 84.3, γ 89.1
Ba 0.666 0.188 0.925
Ba 0.603 0.937 0.184
Ba 0.695 0.845 0.778
Ba 0.101 0.064 0.376
Ba 0.625 0.572 0.045
Ba 0.122 0.259 0.110
Ba 0.597 0.317 0.304
Ba 0.243 0.139 0.721
Ba 0.148 0.873 0.983
Ba 0.174 0.502 0.843
Ba 0.064 0.618 0.257
Ba 0.784 0.378 0.651
Mg 0.334 0.901 0.560
Mg 0.201 0.740 0.454
Mg 0.831 0.685 0.573
Mg 0.691 0.863 0.447
Mg 0.800 0.083 0.548
Mg 0.645 0.570 0.439
Mg 0.268 0.444 0.533
Be 0.931 0.366 0.461
Be 0.393 0.210 0.498
As 0.982 0.884 0.533
As 0.997 0.558 0.467
As 0.592 0.353 0.492
As 0.527 0.059 0.458
As 0.488 0.702 0.532
As 0.088 0.230 0.539
Cl 0.834 0.844 0.320
Cl 0.791 0.616 0.712
Cl 0.864 0.751 0.117
Cl 0.896 0.386 0.978
Cl 0.913 0.696 0.906
Cl 0.358 0.752 0.120
Cl 0.853 0.130 0.240
Cl 0.299 0.830 0.323
Cl 0.859 0.445 0.168
Cl 0.688 0.101 0.681
Cl 0.397 0.385 0.978
Cl 0.434 0.008 0.861
Cl 0.946 0.003 0.847
Cl 0.347 0.446 0.180
Cl 0.316 0.885 0.699
Cl 0.366 0.143 0.236
Cl 0.017 0.341 0.347
Cl 0.207 0.472 0.665
Cl 0.380 0.061 0.052
Cl 0.416 0.693 0.900
Cl 0.964 0.294 0.800
Cl 0.888 0.062 0.050
Cl 0.473 0.319 0.788
Cl 0.609 0.585 0.306
Ba has 7 to 9 As/Cl at 3.00–3.80 Å (uncounted ones from 3.85); Mg has 4 As/Cl at 2.36–2.82 Å; Be has 3 or 4 As/Cl at 2.08–2.42 Å.
Volume 28.23 Å³/atom. Energy +8.0 meV/atom.
By those neighbours, the Ba polyhedra share corners, edges and faces with one another and form a three-dimensional network; the Mg polyhedra share corners and edges with one another and form sheets; the Be polyhedra share corners with one another and form chains. All the bonds between cations and anions together form a three-dimensional network.

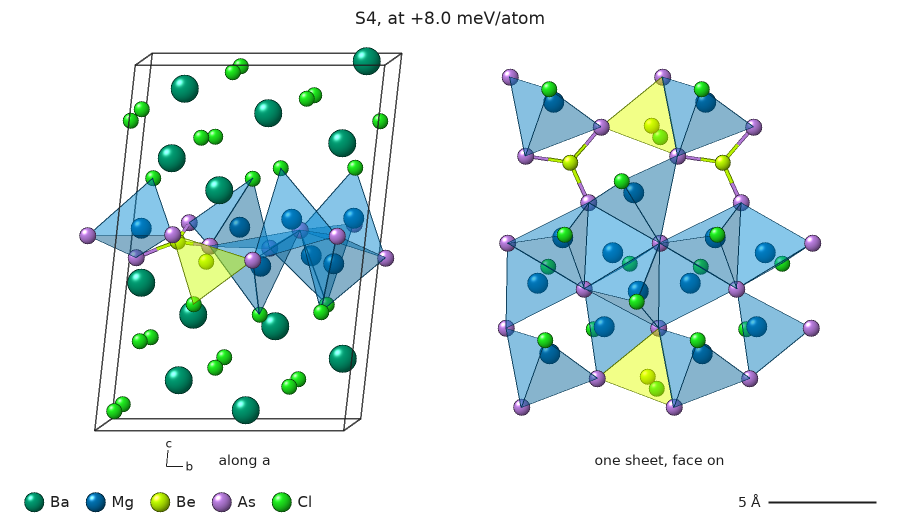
S4, at +8.0 meV/atom, seen along a (left) and as one sheet, face on (right), with its conventional cell outlined. Polyhedra are drawn round Mg and Be where four to nine neighbours enclose it, and the bonds of Ba are left out.

S5, with 51 atoms in the cell that was calculated:
P1; a 7.124, b 11.730, c 17.492, α 82.7, β 84.3, γ 89.3
Ba 0.648 0.182 0.924
Ba 0.584 0.933 0.185
Ba 0.673 0.839 0.779
Ba 0.081 0.066 0.379
Ba 0.609 0.567 0.046
Ba 0.104 0.252 0.111
Ba 0.578 0.314 0.306
Ba 0.223 0.133 0.720
Ba 0.129 0.868 0.984
Ba 0.161 0.494 0.847
Ba 0.048 0.614 0.255
Ba 0.773 0.372 0.652
Mg 0.305 0.897 0.561
Mg 0.168 0.742 0.450
Mg 0.802 0.681 0.573
Mg 0.665 0.865 0.447
Mg 0.779 0.079 0.550
Mg 0.637 0.570 0.434
Mg 0.281 0.485 0.537
Be 0.911 0.363 0.464
Be 0.365 0.213 0.500
As 0.954 0.879 0.534
As 0.979 0.553 0.470
As 0.565 0.356 0.493
As 0.500 0.058 0.463
As 0.461 0.699 0.526
As 0.061 0.226 0.540
Cl 0.810 0.839 0.321
Cl 0.745 0.612 0.710
Cl 0.846 0.747 0.117
Cl 0.879 0.379 0.979
Cl 0.895 0.689 0.906
Cl 0.341 0.747 0.120
Cl 0.294 0.877 0.699
Cl 0.274 0.829 0.321
Cl 0.842 0.439 0.169
Cl 0.834 0.125 0.243
Cl 0.382 0.378 0.980
Cl 0.413 0.003 0.862
Cl 0.927 0.997 0.848
Cl 0.330 0.440 0.181
Cl 0.666 0.095 0.683
Cl 0.347 0.139 0.238
Cl 0.994 0.340 0.348
Cl 0.179 0.477 0.670
Cl 0.362 0.055 0.053
Cl 0.398 0.688 0.903
Cl 0.949 0.288 0.802
Cl 0.869 0.057 0.051
Cl 0.455 0.314 0.787
Cl 0.594 0.582 0.302
Ba has 7 to 9 As/Cl at 3.00–3.81 Å (uncounted ones from 3.61); Mg has 4 As/Cl at 2.35–2.81 Å; Be has 3 or 4 As/Cl at 2.10–2.47 Å.
Volume 28.29 Å³/atom. Energy +8.1 meV/atom.
By those neighbours, the Ba polyhedra share corners, edges and faces with one another and form a three-dimensional network; the Mg polyhedra share corners and edges with one another and form chains; the Be polyhedra share corners with one another and form chains. All the bonds between cations and anions together form a three-dimensional network.

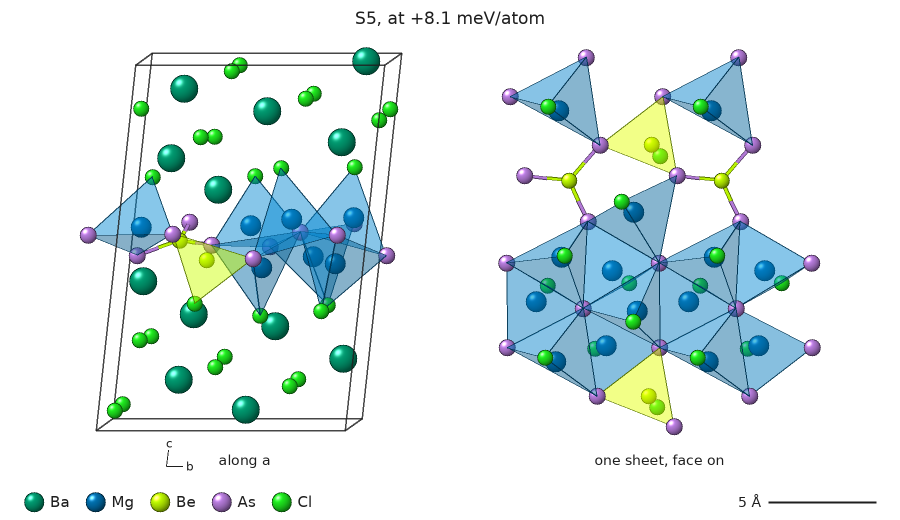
S5, at +8.1 meV/atom, seen along a (left) and as one sheet, face on (right), with its conventional cell outlined. Polyhedra are drawn round Mg and Be where four to nine neighbours enclose it, and the bonds of Ba are left out.

S6, with 51 atoms in the cell that was calculated:
P1; a 7.076, b 11.560, c 17.931, α 82.0, β 86.0, γ 89.2
Ba 0.657 0.204 0.921
Ba 0.614 0.948 0.188
Ba 0.674 0.845 0.792
Ba 0.103 0.033 0.370
Ba 0.629 0.579 0.054
Ba 0.126 0.266 0.112
Ba 0.592 0.322 0.314
Ba 0.184 0.161 0.720
Ba 0.146 0.893 0.987
Ba 0.167 0.519 0.858
Ba 0.081 0.634 0.245
Ba 0.722 0.476 0.661
Mg 0.330 0.971 0.541
Mg 0.243 0.706 0.442
Mg 0.239 0.697 0.628
Mg 0.727 0.832 0.463
Mg 0.870 0.050 0.549
Mg 0.751 0.548 0.440
Mg 0.350 0.451 0.514
Be 0.985 0.343 0.480
Be 0.483 0.191 0.497
As 0.048 0.839 0.528
As 0.110 0.501 0.413
As 0.670 0.334 0.509
As 0.613 0.047 0.446
As 0.528 0.661 0.526
As 0.170 0.194 0.523
Cl 0.844 0.837 0.327
Cl 0.451 0.644 0.735
Cl 0.866 0.768 0.116
Cl 0.892 0.393 0.985
Cl 0.902 0.708 0.922
Cl 0.367 0.767 0.121
Cl 0.860 0.144 0.245
Cl 0.326 0.820 0.317
Cl 0.862 0.444 0.178
Cl 0.789 0.069 0.677
Cl 0.398 0.393 0.985
Cl 0.412 0.027 0.855
Cl 0.926 0.021 0.857
Cl 0.356 0.450 0.184
Cl 0.346 0.923 0.676
Cl 0.364 0.146 0.242
Cl 0.961 0.670 0.726
Cl 0.181 0.464 0.635
Cl 0.389 0.075 0.053
Cl 0.405 0.709 0.922
Cl 0.927 0.336 0.794
Cl 0.883 0.078 0.054
Cl 0.442 0.333 0.785
Cl 0.644 0.580 0.315
Ba has 7 or 8 As/Cl at 3.00–3.70 Å; Mg has 4 or 6 As/Cl at 2.37–2.98 Å; Be has 3 As at 2.17–2.25 Å.
Volume 28.41 Å³/atom. Energy +8.2 meV/atom.
By those neighbours, the Ba polyhedra share corners and edges with one another and form a three-dimensional network; the Mg polyhedra share corners and edges with one another and form chains; the Be polyhedra share corners with one another and form chains. All the bonds between cations and anions together form a three-dimensional network.

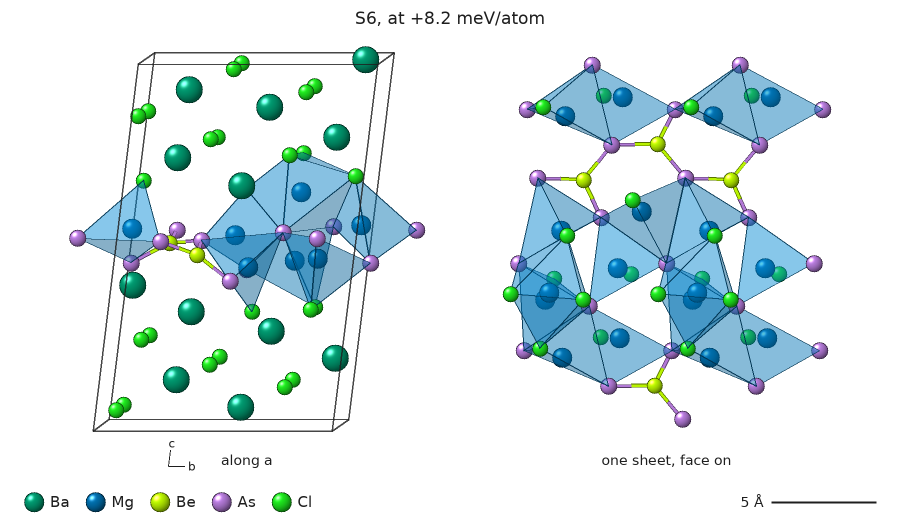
S6, at +8.2 meV/atom, seen along a (left) and as one sheet, face on (right), with its conventional cell outlined. Polyhedra are drawn round Mg, and the bonds of Ba are left out.

S7, with 51 atoms in the cell that was calculated:
P1; a 7.100, b 11.572, c 17.850, α 81.9, β 87.4, γ 89.0
Ba 0.651 0.214 0.915
Ba 0.621 0.957 0.184
Ba 0.659 0.856 0.787
Ba 0.121 0.051 0.370
Ba 0.638 0.589 0.049
Ba 0.130 0.274 0.108
Ba 0.616 0.328 0.308
Ba 0.168 0.169 0.713
Ba 0.144 0.903 0.983
Ba 0.156 0.527 0.853
Ba 0.125 0.642 0.239
Ba 0.691 0.488 0.654
Mg 0.380 0.923 0.536
Mg 0.214 0.721 0.439
Mg 0.201 0.697 0.625
Mg 0.733 0.847 0.451
Mg 0.857 0.063 0.543
Mg 0.684 0.568 0.434
Mg 0.283 0.434 0.506
Be 0.938 0.363 0.473
Be 0.444 0.201 0.491
As 0.037 0.858 0.525
As 0.043 0.530 0.412
As 0.626 0.351 0.502
As 0.592 0.061 0.442
As 0.508 0.695 0.524
As 0.133 0.216 0.514
Cl 0.846 0.842 0.321
Cl 0.425 0.655 0.731
Cl 0.881 0.775 0.115
Cl 0.890 0.401 0.981
Cl 0.898 0.718 0.918
Cl 0.385 0.777 0.114
Cl 0.874 0.150 0.240
Cl 0.321 0.838 0.315
Cl 0.878 0.457 0.178
Cl 0.776 0.081 0.672
Cl 0.397 0.403 0.980
Cl 0.401 0.038 0.850
Cl 0.917 0.030 0.852
Cl 0.372 0.453 0.174
Cl 0.344 0.939 0.670
Cl 0.375 0.156 0.238
Cl 0.933 0.676 0.722
Cl 0.163 0.479 0.629
Cl 0.389 0.085 0.047
Cl 0.401 0.718 0.918
Cl 0.912 0.347 0.787
Cl 0.882 0.086 0.050
Cl 0.425 0.343 0.779
Cl 0.566 0.588 0.309
Ba has 7 or 8 As/Cl at 3.03–3.69 Å; Mg has 4 or 5 As/Cl at 2.37–2.81 Å; Be has 3 As at 2.19–2.25 Å.
Volume 28.44 Å³/atom. Energy +8.2 meV/atom.
By those neighbours, the Ba polyhedra share corners and edges with one another and form a three-dimensional network; the Mg polyhedra share corners and edges with one another and form sheets; the Be polyhedra share corners with one another and form chains. All the bonds between cations and anions together form a three-dimensional network.

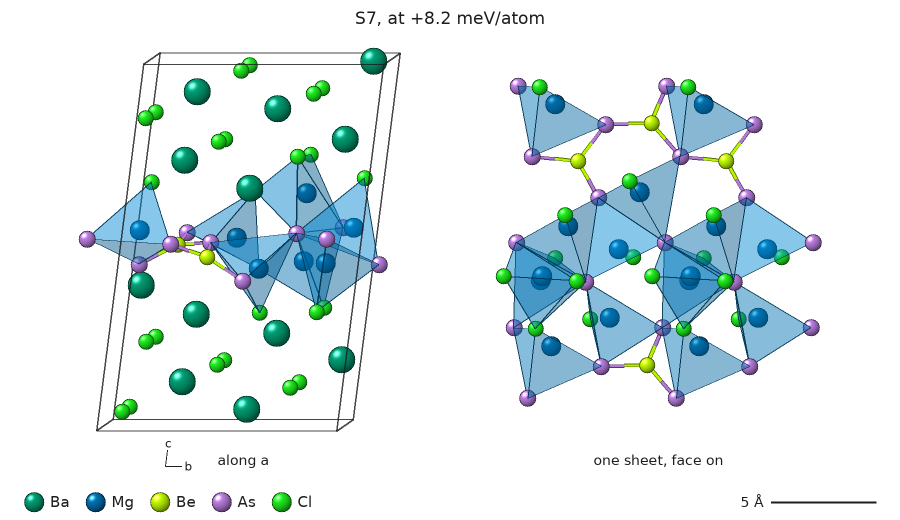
S7, at +8.2 meV/atom, seen along a (left) and as one sheet, face on (right), with its conventional cell outlined. Polyhedra are drawn round Mg, and the bonds of Ba are left out.

S8, with 51 atoms in the cell that was calculated:
P1; a 7.097, b 11.559, c 17.874, α 82.1, β 86.7, γ 89.1
Ba 0.659 0.214 0.915
Ba 0.624 0.959 0.183
Ba 0.669 0.856 0.787
Ba 0.132 0.050 0.369
Ba 0.634 0.590 0.049
Ba 0.135 0.276 0.108
Ba 0.617 0.331 0.307
Ba 0.181 0.167 0.714
Ba 0.148 0.903 0.982
Ba 0.163 0.528 0.853
Ba 0.097 0.646 0.239
Ba 0.706 0.487 0.654
Mg 0.396 0.924 0.535
Mg 0.240 0.718 0.438
Mg 0.219 0.697 0.625
Mg 0.752 0.846 0.450
Mg 0.877 0.061 0.543
Mg 0.718 0.565 0.435
Mg 0.309 0.433 0.507
Be 0.964 0.360 0.473
Be 0.467 0.200 0.491
As 0.055 0.855 0.523
As 0.078 0.525 0.410
As 0.650 0.349 0.502
As 0.615 0.060 0.441
As 0.528 0.693 0.524
As 0.155 0.214 0.515
Cl 0.860 0.850 0.318
Cl 0.438 0.654 0.731
Cl 0.874 0.778 0.111
Cl 0.895 0.402 0.980
Cl 0.902 0.718 0.917
Cl 0.377 0.778 0.116
Cl 0.881 0.152 0.241
Cl 0.335 0.834 0.314
Cl 0.875 0.456 0.173
Cl 0.790 0.079 0.672
Cl 0.401 0.404 0.980
Cl 0.410 0.038 0.850
Cl 0.925 0.030 0.852
Cl 0.367 0.459 0.178
Cl 0.357 0.937 0.669
Cl 0.381 0.159 0.236
Cl 0.947 0.677 0.721
Cl 0.179 0.479 0.629
Cl 0.395 0.085 0.047
Cl 0.405 0.718 0.917
Cl 0.923 0.346 0.786
Cl 0.887 0.089 0.049
Cl 0.436 0.342 0.779
Cl 0.624 0.594 0.308
Ba has 7 or 8 As/Cl at 3.02–3.74 Å (uncounted ones from 3.80); Mg has 4 or 5 As/Cl at 2.37–2.84 Å; Be has 3 As at 2.18–2.26 Å.
Volume 28.43 Å³/atom. Energy +8.4 meV/atom.
By those neighbours, the Ba polyhedra share corners and edges with one another and form a three-dimensional network; the Mg polyhedra share corners and edges with one another and form sheets; the Be polyhedra share corners with one another and form chains. All the bonds between cations and anions together form a three-dimensional network.

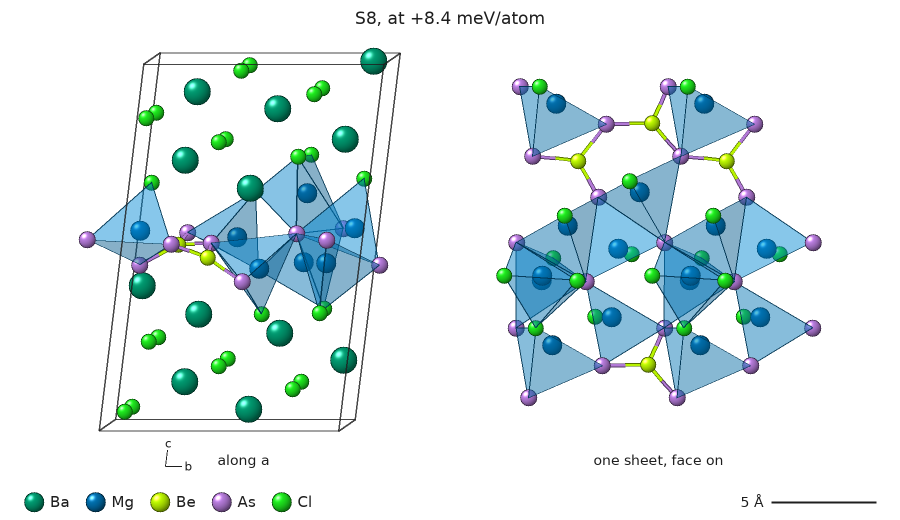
S8, at +8.4 meV/atom, seen along a (left) and as one sheet, face on (right), with its conventional cell outlined. Polyhedra are drawn round Mg, and the bonds of Ba are left out.

S9, with 51 atoms in the cell that was calculated:
P1; a 7.094, b 11.733, c 17.514, α 82.7, β 84.2, γ 88.6
Ba 0.685 0.179 0.934
Ba 0.620 0.929 0.193
Ba 0.709 0.837 0.784
Ba 0.117 0.058 0.384
Ba 0.643 0.565 0.052
Ba 0.141 0.252 0.118
Ba 0.614 0.312 0.310
Ba 0.242 0.132 0.730
Ba 0.166 0.865 0.991
Ba 0.185 0.494 0.850
Ba 0.081 0.612 0.265
Ba 0.744 0.377 0.661
Mg 0.350 0.897 0.568
Mg 0.219 0.733 0.462
Mg 0.853 0.680 0.581
Mg 0.708 0.859 0.456
Mg 0.811 0.079 0.556
Mg 0.659 0.565 0.447
Mg 0.275 0.433 0.543
Be 0.943 0.360 0.470
Be 0.403 0.206 0.506
As 0.998 0.880 0.541
As 0.014 0.552 0.475
As 0.603 0.349 0.495
As 0.540 0.054 0.466
As 0.508 0.698 0.541
As 0.096 0.226 0.550
Cl 0.852 0.838 0.329
Cl 0.414 0.380 0.988
Cl 0.882 0.743 0.124
Cl 0.914 0.376 0.985
Cl 0.927 0.690 0.914
Cl 0.375 0.745 0.129
Cl 0.871 0.123 0.248
Cl 0.317 0.823 0.332
Cl 0.877 0.439 0.175
Cl 0.691 0.097 0.688
Cl 0.469 0.299 0.807
Cl 0.449 0.999 0.870
Cl 0.958 0.997 0.855
Cl 0.365 0.440 0.188
Cl 0.327 0.878 0.707
Cl 0.383 0.136 0.244
Cl 0.034 0.335 0.355
Cl 0.839 0.608 0.719
Cl 0.399 0.052 0.060
Cl 0.433 0.684 0.906
Cl 0.961 0.298 0.800
Cl 0.908 0.053 0.060
Cl 0.288 0.462 0.673
Cl 0.628 0.580 0.313
Ba has 7 to 9 As/Cl at 3.00–3.81 Å (uncounted ones from 3.89); Mg has 4 As/Cl at 2.36–2.75 Å; Be has 3 or 4 As/Cl at 2.10–2.41 Å.
Volume 28.20 Å³/atom. Energy +8.5 meV/atom.
By those neighbours, the Ba polyhedra share corners, edges and faces with one another and form a three-dimensional network; the Mg polyhedra share corners and edges with one another and form sheets; the Be polyhedra share corners with one another and form chains. All the bonds between cations and anions together form a three-dimensional network.

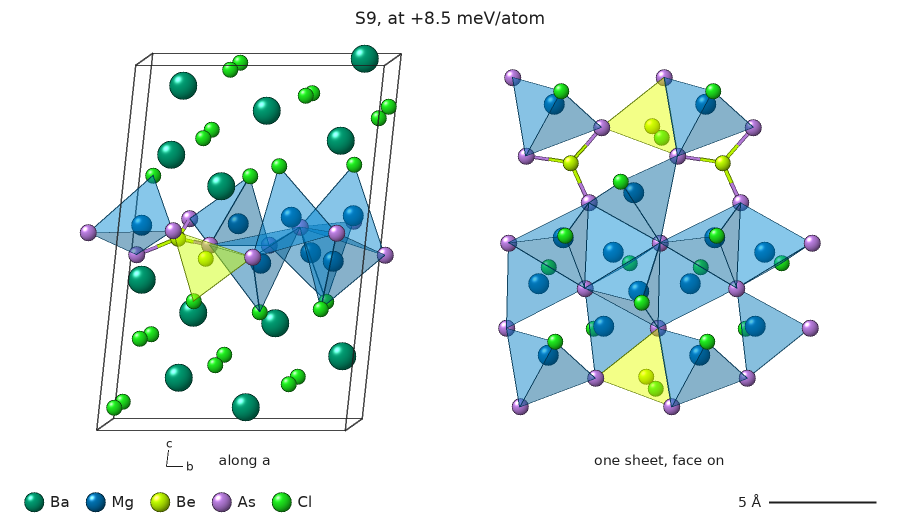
S9, at +8.5 meV/atom, seen along a (left) and as one sheet, face on (right), with its conventional cell outlined. Polyhedra are drawn round Mg and Be where four to nine neighbours enclose it, and the bonds of Ba are left out.

S10, with 51 atoms in the cell that was calculated:
P1; a 7.126, b 11.628, c 17.390, α 86.8, β 85.9, γ 89.9
Ba 0.640 0.176 0.915
Ba 0.598 0.953 0.170
Ba 0.656 0.802 0.775
Ba 0.094 0.082 0.379
Ba 0.611 0.568 0.047
Ba 0.106 0.263 0.110
Ba 0.588 0.334 0.303
Ba 0.184 0.074 0.715
Ba 0.129 0.864 0.981
Ba 0.136 0.489 0.845
Ba 0.071 0.630 0.263
Ba 0.701 0.366 0.664
Mg 0.218 0.722 0.601
Mg 0.897 0.774 0.492
Mg 0.556 0.886 0.399
Mg 0.801 0.074 0.555
Mg 0.919 0.403 0.465
Mg 0.463 0.604 0.450
Mg 0.238 0.440 0.563
Be 0.376 0.942 0.523
Be 0.375 0.236 0.501
As 0.075 0.928 0.556
As 0.095 0.597 0.472
As 0.556 0.391 0.490
As 0.532 0.089 0.455
As 0.547 0.778 0.532
As 0.075 0.243 0.554
Cl 0.860 0.859 0.338
Cl 0.855 0.585 0.720
Cl 0.347 0.756 0.119
Cl 0.872 0.375 0.978
Cl 0.881 0.682 0.915
Cl 0.349 0.152 0.236
Cl 0.332 0.529 0.675
Cl 0.328 0.862 0.309
Cl 0.847 0.455 0.172
Cl 0.641 0.073 0.680
Cl 0.374 0.375 0.979
Cl 0.403 0.983 0.857
Cl 0.902 0.977 0.847
Cl 0.341 0.456 0.182
Cl 0.238 0.795 0.731
Cl 0.842 0.135 0.240
Cl 0.025 0.353 0.338
Cl 0.364 0.064 0.046
Cl 0.873 0.064 0.043
Cl 0.395 0.673 0.908
Cl 0.936 0.273 0.789
Cl 0.861 0.756 0.124
Cl 0.405 0.284 0.787
Cl 0.609 0.607 0.320
Ba has 7 to 9 As/Cl at 2.99–3.78 Å (uncounted ones from 3.70); Mg has 3 to 5 As/Cl at 2.35–2.93 Å (uncounted ones from 2.83); Be has 3 As at 2.19–2.27 Å.
Volume 28.14 Å³/atom. Energy +10.3 meV/atom.
By those neighbours, the Ba polyhedra share corners, edges and faces with one another and form a three-dimensional network; the Mg polyhedra share corners and edges with one another and form sheets; the Be polyhedra share corners with one another and form isolated groups. All the bonds between cations and anions together form a three-dimensional network.

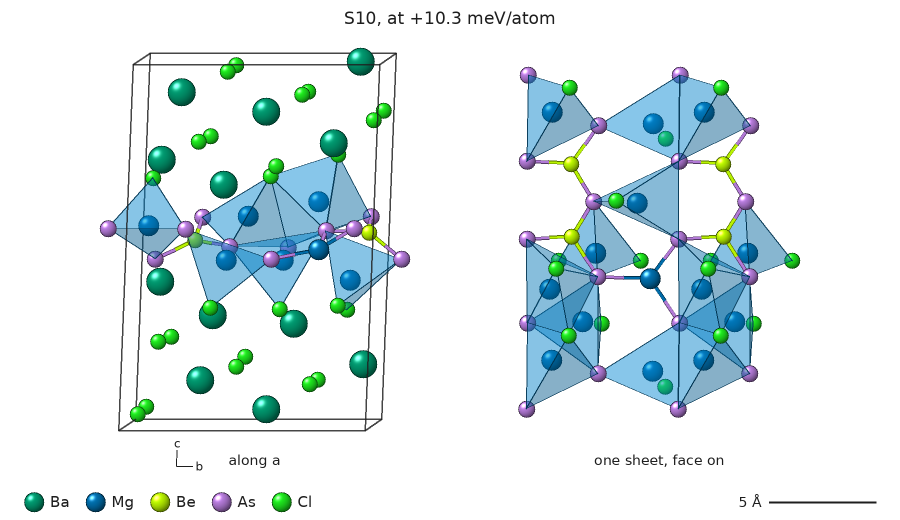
S10, at +10.3 meV/atom, seen along a (left) and as one sheet, face on (right), with its conventional cell outlined. Polyhedra are drawn round Mg where four to nine neighbours enclose it, and the bonds of Ba are left out.

S11, with 51 atoms in the cell that was calculated:
P1; a 7.121, b 11.688, c 17.618, α 83.4, β 83.9, γ 89.8
Ba 0.709 0.170 0.904
Ba 0.637 0.930 0.170
Ba 0.763 0.808 0.759
Ba 0.051 0.054 0.361
Ba 0.677 0.558 0.034
Ba 0.161 0.241 0.094
Ba 0.593 0.302 0.292
Ba 0.250 0.113 0.713
Ba 0.196 0.858 0.972
Ba 0.226 0.487 0.841
Ba 0.124 0.589 0.241
Ba 0.766 0.383 0.638
Mg 0.201 0.862 0.581
Mg 0.080 0.729 0.446
Mg 0.568 0.944 0.476
Mg 0.906 0.068 0.554
Mg 0.040 0.359 0.462
Mg 0.506 0.525 0.454
Mg 0.291 0.569 0.614
Be 0.710 0.699 0.511
Be 0.460 0.224 0.518
As 0.857 0.848 0.545
As 0.860 0.554 0.464
As 0.304 0.372 0.558
As 0.280 0.071 0.521
As 0.400 0.725 0.503
As 0.750 0.215 0.464
Cl 0.665 0.927 0.345
Cl 0.522 0.585 0.704
Cl 0.908 0.738 0.114
Cl 0.938 0.366 0.970
Cl 0.960 0.677 0.900
Cl 0.403 0.737 0.112
Cl 0.864 0.135 0.217
Cl 0.154 0.814 0.314
Cl 0.882 0.430 0.167
Cl 0.799 0.094 0.682
Cl 0.450 0.365 0.966
Cl 0.480 0.981 0.839
Cl 0.975 0.984 0.848
Cl 0.390 0.426 0.155
Cl 0.222 0.844 0.714
Cl 0.365 0.114 0.229
Cl 0.154 0.330 0.332
Cl 0.008 0.583 0.697
Cl 0.425 0.047 0.036
Cl 0.469 0.678 0.899
Cl 0.992 0.300 0.778
Cl 0.925 0.045 0.037
Cl 0.484 0.292 0.777
Cl 0.493 0.554 0.318
Ba has 7 to 9 As/Cl at 3.03–3.82 Å (uncounted ones from 3.90); Mg has 4 As/Cl at 2.35–2.80 Å; Be has 3 As at 2.19–2.24 Å.
Volume 28.40 Å³/atom. Energy +10.4 meV/atom.
By those neighbours, the Ba polyhedra share corners, edges and faces with one another and form a three-dimensional network; the Mg polyhedra share corners and edges with one another and form sheets; no two Be share an anion. All the bonds between cations and anions together form a three-dimensional network.

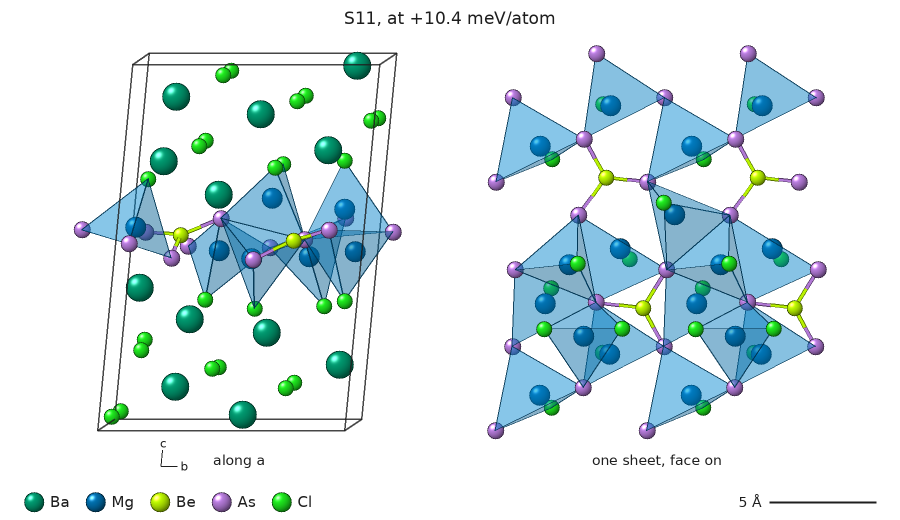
S11, at +10.4 meV/atom, seen along a (left) and as one sheet, face on (right), with its conventional cell outlined. Polyhedra are drawn round Mg, and the bonds of Ba are left out.

S12, with 51 atoms in the cell that was calculated:
P1; a 7.093, b 11.539, c 18.187, α 80.0, β 84.2, γ 88.8
Ba 0.652 0.226 0.919
Ba 0.585 0.960 0.186
Ba 0.698 0.879 0.763
Ba 0.035 0.034 0.376
Ba 0.627 0.605 0.036
Ba 0.103 0.276 0.107
Ba 0.540 0.349 0.293
Ba 0.193 0.192 0.726
Ba 0.143 0.916 0.976
Ba 0.173 0.553 0.852
Ba 0.074 0.639 0.225
Ba 0.732 0.482 0.666
Mg 0.251 0.957 0.567
Mg 0.305 0.692 0.420
Mg 0.248 0.660 0.607
Mg 0.727 0.812 0.500
Mg 0.851 0.143 0.566
Mg 0.800 0.530 0.425
Mg 0.375 0.416 0.497
Be 0.028 0.324 0.446
Be 0.513 0.146 0.507
As 0.093 0.805 0.506
As 0.160 0.489 0.387
As 0.710 0.295 0.455
As 0.609 0.980 0.574
As 0.556 0.611 0.516
As 0.202 0.184 0.506
Cl 0.699 0.886 0.361
Cl 0.442 0.677 0.711
Cl 0.851 0.787 0.107
Cl 0.889 0.415 0.980
Cl 0.906 0.740 0.907
Cl 0.361 0.783 0.106
Cl 0.818 0.154 0.241
Cl 0.254 0.829 0.297
Cl 0.838 0.461 0.165
Cl 0.771 0.209 0.681
Cl 0.390 0.415 0.979
Cl 0.425 0.049 0.844
Cl 0.917 0.049 0.853
Cl 0.338 0.467 0.161
Cl 0.107 0.951 0.693
Cl 0.317 0.151 0.246
Cl 0.959 0.667 0.715
Cl 0.172 0.442 0.619
Cl 0.374 0.091 0.049
Cl 0.417 0.739 0.903
Cl 0.942 0.365 0.802
Cl 0.869 0.093 0.050
Cl 0.438 0.366 0.789
Cl 0.667 0.604 0.307
Ba has 6 to 8 As/Cl at 3.00–3.57 Å; Mg has 4 or 5 As/Cl at 2.36–2.94 Å; Be has 3 As at 2.19–2.27 Å.
Volume 28.59 Å³/atom. Energy +11.4 meV/atom.
By those neighbours, the Ba polyhedra share corners, edges and faces with one another and form sheets; the Mg polyhedra share corners and edges with one another and form sheets; the Be polyhedra share corners with one another and form chains. All the bonds between cations and anions together form a three-dimensional network.

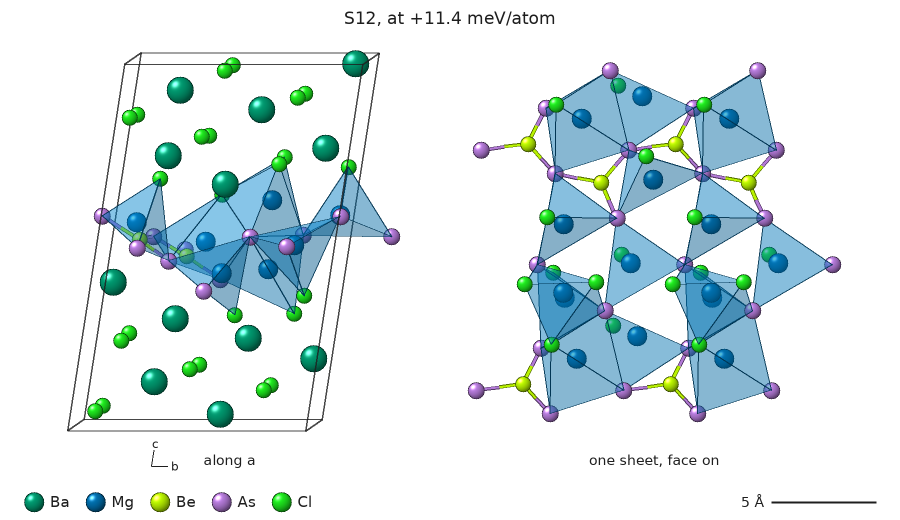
S12, at +11.4 meV/atom, seen along a (left) and as one sheet, face on (right), with its conventional cell outlined. Polyhedra are drawn round Mg, and the bonds of Ba are left out.

S13, with 51 atoms in the cell that was calculated:
P1; a 7.044, b 11.770, c 17.696, α 83.2, β 84.2, γ 89.3
Ba 0.653 0.180 0.922
Ba 0.590 0.936 0.181
Ba 0.660 0.821 0.784
Ba 0.081 0.058 0.378
Ba 0.623 0.563 0.046
Ba 0.108 0.253 0.111
Ba 0.572 0.313 0.306
Ba 0.203 0.113 0.731
Ba 0.128 0.866 0.988
Ba 0.195 0.496 0.845
Ba 0.058 0.614 0.254
Ba 0.750 0.390 0.660
Mg 0.310 0.899 0.563
Mg 0.203 0.744 0.448
Mg 0.663 0.870 0.438
Mg 0.782 0.060 0.558
Mg 0.914 0.350 0.468
Mg 0.633 0.563 0.435
Mg 0.274 0.502 0.547
Be 0.822 0.698 0.523
Be 0.357 0.207 0.507
As 0.956 0.863 0.529
As 0.992 0.567 0.462
As 0.535 0.360 0.499
As 0.507 0.059 0.463
As 0.496 0.701 0.530
As 0.063 0.203 0.559
Cl 0.822 0.843 0.317
Cl 0.274 0.864 0.699
Cl 0.850 0.744 0.120
Cl 0.894 0.376 0.979
Cl 0.904 0.684 0.906
Cl 0.346 0.746 0.125
Cl 0.833 0.126 0.242
Cl 0.297 0.833 0.322
Cl 0.844 0.438 0.172
Cl 0.410 0.994 0.865
Cl 0.395 0.374 0.981
Cl 0.396 0.689 0.919
Cl 0.913 0.987 0.854
Cl 0.339 0.440 0.179
Cl 0.653 0.070 0.686
Cl 0.346 0.136 0.238
Cl 0.024 0.328 0.340
Cl 0.128 0.519 0.672
Cl 0.366 0.056 0.052
Cl 0.595 0.581 0.750
Cl 0.946 0.293 0.798
Cl 0.871 0.059 0.051
Cl 0.440 0.295 0.786
Cl 0.591 0.581 0.305
Ba has 6 to 9 As/Cl at 3.00–3.84 Å (uncounted ones from 3.80); Mg has 4 As/Cl at 2.34–2.80 Å; Be has 3 As at 2.19–2.29 Å.
Volume 28.42 Å³/atom. Energy +11.4 meV/atom.
By those neighbours, the Ba polyhedra share corners, edges and faces with one another and form a three-dimensional network; the Mg polyhedra share corners and edges with one another and form sheets; no two Be share an anion. All the bonds between cations and anions together form a three-dimensional network.

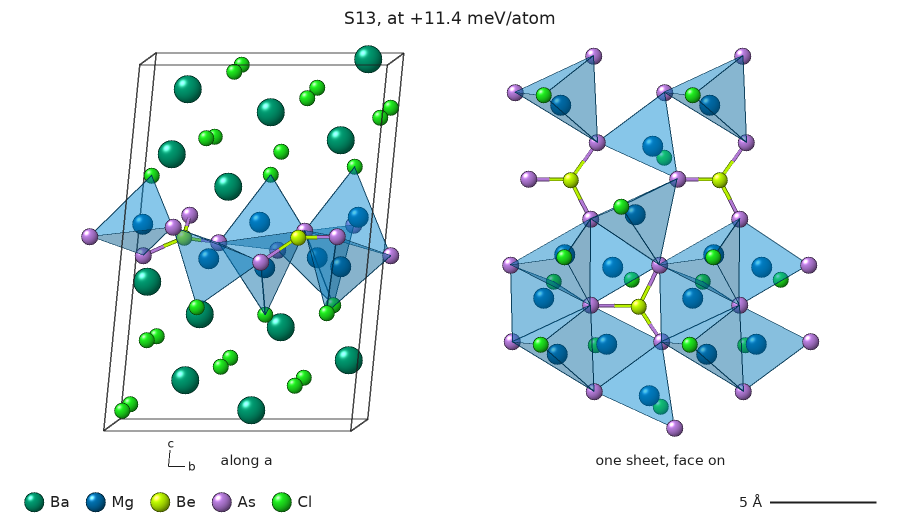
S13, at +11.4 meV/atom, seen along a (left) and as one sheet, face on (right), with its conventional cell outlined. Polyhedra are drawn round Mg, and the bonds of Ba are left out.

S14, with 51 atoms in the cell that was calculated:
P1; a 7.095, b 11.716, c 17.674, α 82.5, β 84.9, γ 88.5
Ba 0.676 0.180 0.925
Ba 0.621 0.929 0.185
Ba 0.698 0.828 0.785
Ba 0.121 0.047 0.376
Ba 0.632 0.563 0.047
Ba 0.134 0.250 0.112
Ba 0.606 0.308 0.304
Ba 0.234 0.121 0.734
Ba 0.159 0.863 0.990
Ba 0.160 0.497 0.845
Ba 0.081 0.609 0.258
Ba 0.719 0.409 0.659
Mg 0.360 0.896 0.563
Mg 0.248 0.727 0.459
Mg 0.710 0.862 0.442
Mg 0.821 0.060 0.557
Mg 0.936 0.343 0.464
Mg 0.656 0.560 0.442
Mg 0.256 0.424 0.547
Be 0.867 0.696 0.529
Be 0.401 0.197 0.504
As 0.006 0.861 0.532
As 0.021 0.559 0.468
As 0.575 0.350 0.492
As 0.550 0.053 0.460
As 0.549 0.698 0.538
As 0.109 0.203 0.558
Cl 0.863 0.837 0.319
Cl 0.832 0.598 0.743
Cl 0.877 0.741 0.121
Cl 0.915 0.691 0.920
Cl 0.371 0.743 0.127
Cl 0.361 0.437 0.181
Cl 0.866 0.120 0.242
Cl 0.335 0.819 0.330
Cl 0.868 0.436 0.170
Cl 0.685 0.082 0.684
Cl 0.402 0.377 0.982
Cl 0.442 0.994 0.868
Cl 0.947 0.992 0.854
Cl 0.902 0.374 0.980
Cl 0.320 0.871 0.700
Cl 0.379 0.130 0.238
Cl 0.056 0.322 0.338
Cl 0.278 0.485 0.668
Cl 0.395 0.053 0.054
Cl 0.416 0.682 0.905
Cl 0.949 0.295 0.790
Cl 0.900 0.054 0.054
Cl 0.456 0.302 0.798
Cl 0.630 0.576 0.309
Ba has 5 to 9 As/Cl at 2.99–3.81 Å (uncounted ones from 3.81); Mg has 4 As/Cl at 2.35–2.78 Å; Be has 3 As at 2.16–2.26 Å.
Volume 28.45 Å³/atom. Energy +11.4 meV/atom.
By those neighbours, the Ba polyhedra share corners, edges and faces with one another and form a three-dimensional network; the Mg polyhedra share corners and edges with one another and form sheets; no two Be share an anion. All the bonds between cations and anions together form a three-dimensional network.

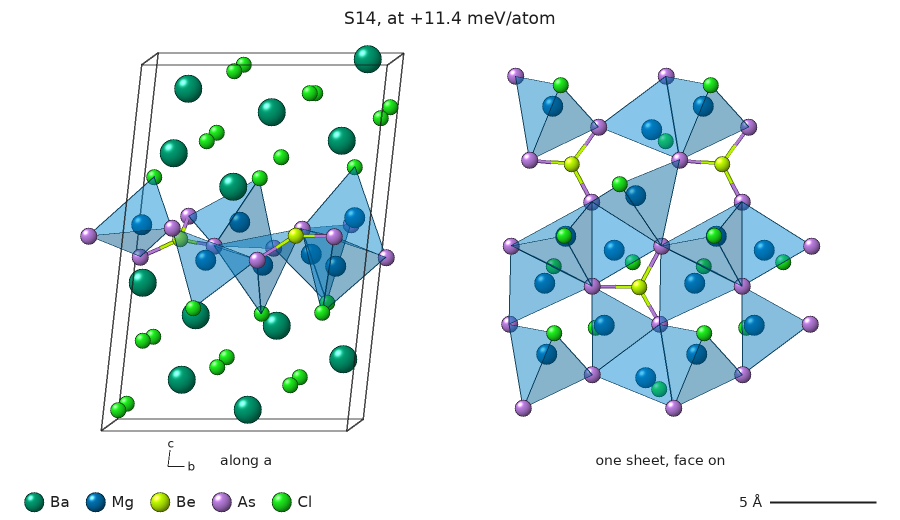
S14, at +11.4 meV/atom, seen along a (left) and as one sheet, face on (right), with its conventional cell outlined. Polyhedra are drawn round Mg, and the bonds of Ba are left out.

S15, with 51 atoms in the cell that was calculated:
P1; a 7.138, b 11.697, c 17.349, α 96.4, β 94.4, γ 90.3
Ba 0.315 0.819 0.930
Ba 0.360 0.072 0.202
Ba 0.274 0.177 0.780
Ba 0.951 0.928 0.400
Ba 0.332 0.432 0.048
Ba 0.850 0.752 0.115
Ba 0.400 0.681 0.304
Ba 0.785 0.890 0.734
Ba 0.823 0.132 0.989
Ba 0.793 0.500 0.845
Ba 0.855 0.386 0.251
Ba 0.266 0.627 0.658
Mg 0.857 0.136 0.598
Mg 0.032 0.244 0.456
Mg 0.395 0.316 0.581
Mg 0.321 0.927 0.571
Mg 0.602 0.732 0.504
Mg 0.508 0.411 0.421
Mg 0.850 0.461 0.549
Be 0.496 0.090 0.494
Be 0.054 0.598 0.456
As 0.204 0.129 0.560
As 0.193 0.442 0.490
As 0.234 0.748 0.479
As 0.675 0.949 0.549
As 0.682 0.261 0.500
As 0.758 0.578 0.410
Cl 0.972 0.161 0.322
Cl 0.464 0.397 0.713
Cl 0.597 0.248 0.119
Cl 0.072 0.622 0.986
Cl 0.060 0.317 0.910
Cl 0.585 0.944 0.063
Cl 0.980 0.431 0.682
Cl 0.401 0.043 0.382
Cl 0.107 0.558 0.186
Cl 0.247 0.899 0.700
Cl 0.574 0.622 0.983
Cl 0.548 0.009 0.860
Cl 0.058 0.005 0.868
Cl 0.612 0.561 0.174
Cl 0.829 0.162 0.734
Cl 0.137 0.861 0.247
Cl 0.651 0.869 0.257
Cl 0.704 0.640 0.621
Cl 0.089 0.947 0.062
Cl 0.555 0.313 0.912
Cl 0.034 0.700 0.797
Cl 0.095 0.252 0.124
Cl 0.542 0.704 0.799
Cl 0.423 0.342 0.290
Ba has 6 to 9 As/Cl at 3.03–3.78 Å (uncounted ones from 3.85); Mg has 4 or 5 As/Cl at 2.36–2.93 Å; Be has 3 or 4 As/Cl at 2.02–2.48 Å.
Volume 28.14 Å³/atom. Energy +11.7 meV/atom.
By those neighbours, the Ba polyhedra share corners, edges and faces with one another and form a three-dimensional network; the Mg polyhedra share corners and edges with one another and form sheets; no two Be share an anion. All the bonds between cations and anions together form a three-dimensional network.

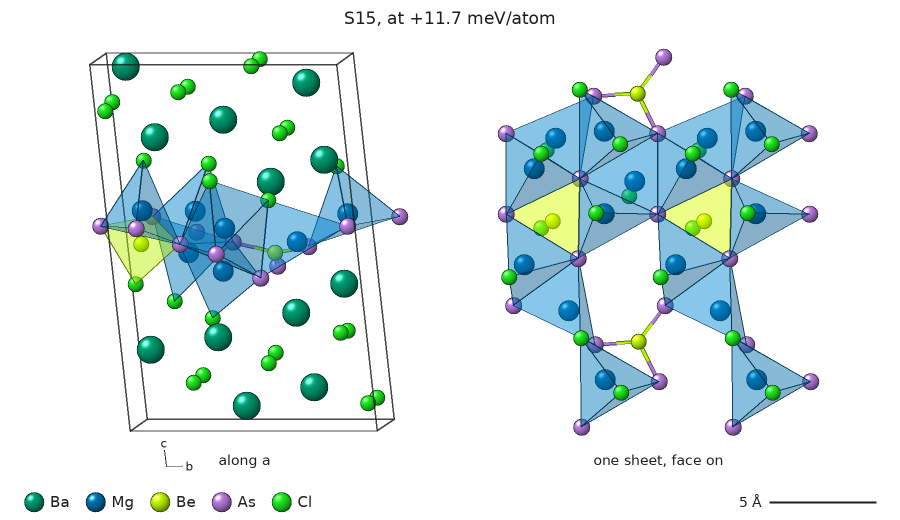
S15, at +11.7 meV/atom, seen along a (left) and as one sheet, face on (right), with its conventional cell outlined. Polyhedra are drawn round Mg and Be where four to nine neighbours enclose it, and the bonds of Ba are left out.

S16, with 51 atoms in the cell that was calculated:
P1; a 7.072, b 11.736, c 17.676, α 82.6, β 84.3, γ 89.1
Ba 0.646 0.181 0.920
Ba 0.586 0.931 0.181
Ba 0.654 0.822 0.785
Ba 0.083 0.048 0.374
Ba 0.615 0.562 0.044
Ba 0.102 0.251 0.109
Ba 0.568 0.309 0.303
Ba 0.195 0.113 0.731
Ba 0.121 0.865 0.989
Ba 0.184 0.497 0.842
Ba 0.051 0.610 0.255
Ba 0.731 0.404 0.656
Mg 0.319 0.891 0.563
Mg 0.210 0.729 0.454
Mg 0.666 0.863 0.438
Mg 0.784 0.059 0.556
Mg 0.901 0.345 0.462
Mg 0.617 0.559 0.439
Mg 0.221 0.436 0.546
Be 0.825 0.695 0.523
Be 0.361 0.199 0.505
As 0.965 0.860 0.530
As 0.984 0.561 0.460
As 0.538 0.351 0.496
As 0.510 0.053 0.461
As 0.505 0.696 0.534
As 0.067 0.208 0.558
Cl 0.825 0.839 0.316
Cl 0.272 0.863 0.700
Cl 0.844 0.741 0.119
Cl 0.887 0.375 0.976
Cl 0.898 0.684 0.906
Cl 0.339 0.744 0.125
Cl 0.830 0.122 0.240
Cl 0.300 0.824 0.326
Cl 0.839 0.436 0.170
Cl 0.404 0.995 0.865
Cl 0.386 0.374 0.978
Cl 0.385 0.689 0.918
Cl 0.907 0.988 0.854
Cl 0.332 0.437 0.177
Cl 0.652 0.070 0.684
Cl 0.344 0.132 0.235
Cl 0.023 0.321 0.336
Cl 0.137 0.508 0.665
Cl 0.361 0.054 0.051
Cl 0.594 0.579 0.757
Cl 0.933 0.294 0.793
Cl 0.864 0.058 0.050
Cl 0.431 0.296 0.783
Cl 0.586 0.576 0.306
Ba has 6 to 9 As/Cl at 2.98–3.83 Å (uncounted ones from 3.85); Mg has 4 As/Cl at 2.35–2.89 Å; Be has 3 As at 2.17–2.26 Å.
Volume 28.39 Å³/atom. Energy +11.8 meV/atom.
By those neighbours, the Ba polyhedra share corners, edges and faces with one another and form a three-dimensional network; the Mg polyhedra share corners and edges with one another and form sheets; no two Be share an anion. All the bonds between cations and anions together form a three-dimensional network.

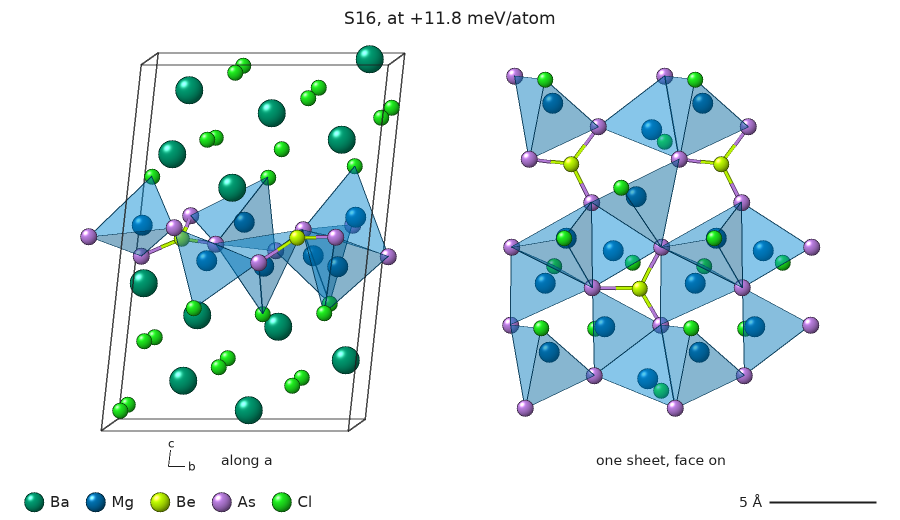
S16, at +11.8 meV/atom, seen along a (left) and as one sheet, face on (right), with its conventional cell outlined. Polyhedra are drawn round Mg, and the bonds of Ba are left out.

S17, with 51 atoms in the cell that was calculated:
P1; a 7.153, b 11.620, c 17.379, α 87.5, β 86.0, γ 89.8
Ba 0.635 0.173 0.915
Ba 0.591 0.956 0.168
Ba 0.651 0.791 0.779
Ba 0.082 0.091 0.387
Ba 0.609 0.566 0.048
Ba 0.104 0.262 0.112
Ba 0.590 0.336 0.304
Ba 0.179 0.071 0.715
Ba 0.123 0.862 0.981
Ba 0.137 0.483 0.844
Ba 0.073 0.632 0.262
Ba 0.710 0.352 0.662
Mg 0.221 0.725 0.600
Mg 0.909 0.773 0.484
Mg 0.557 0.889 0.394
Mg 0.734 0.002 0.557
Mg 0.938 0.403 0.468
Mg 0.478 0.605 0.451
Mg 0.255 0.442 0.567
Be 0.363 0.947 0.517
Be 0.384 0.245 0.502
As 0.070 0.928 0.556
As 0.114 0.599 0.473
As 0.574 0.396 0.490
As 0.523 0.091 0.452
As 0.555 0.790 0.532
As 0.093 0.248 0.558
Cl 0.868 0.861 0.341
Cl 0.862 0.576 0.719
Cl 0.344 0.755 0.117
Cl 0.871 0.372 0.979
Cl 0.878 0.676 0.916
Cl 0.342 0.153 0.240
Cl 0.356 0.534 0.677
Cl 0.330 0.861 0.307
Cl 0.846 0.455 0.172
Cl 0.634 0.058 0.682
Cl 0.371 0.372 0.980
Cl 0.398 0.978 0.858
Cl 0.897 0.971 0.847
Cl 0.344 0.456 0.183
Cl 0.237 0.796 0.729
Cl 0.839 0.134 0.242
Cl 0.026 0.356 0.338
Cl 0.358 0.064 0.046
Cl 0.869 0.063 0.043
Cl 0.390 0.669 0.909
Cl 0.934 0.265 0.792
Cl 0.857 0.758 0.125
Cl 0.407 0.280 0.785
Cl 0.624 0.611 0.322
Ba has 7 to 9 As/Cl at 2.99–3.76 Å (uncounted ones from 3.84); Mg has 4 or 5 As/Cl at 2.33–2.84 Å; Be has 3 As at 2.16–2.30 Å.
Volume 28.23 Å³/atom. Energy +12.1 meV/atom.
By those neighbours, the Ba polyhedra share corners, edges and faces with one another and form a three-dimensional network; the Mg polyhedra share corners and edges with one another and form chains; the Be polyhedra share corners with one another and form isolated groups. All the bonds between cations and anions together form a three-dimensional network.

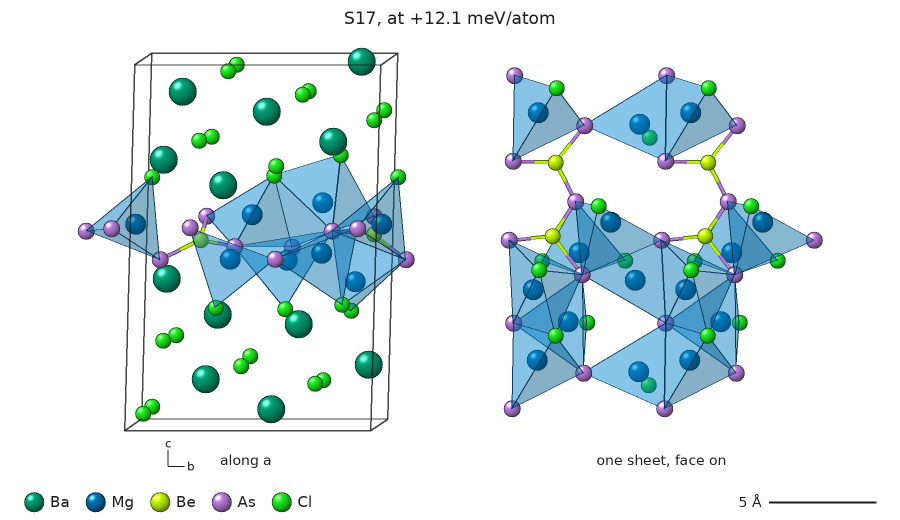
S17, at +12.1 meV/atom, seen along a (left) and as one sheet, face on (right), with its conventional cell outlined. Polyhedra are drawn round Mg, and the bonds of Ba are left out.

S18, with 51 atoms in the cell that was calculated:
P1; a 7.053, b 11.615, c 17.570, α 87.3, β 86.8, γ 89.3
Ba 0.634 0.169 0.920
Ba 0.608 0.949 0.177
Ba 0.652 0.788 0.780
Ba 0.094 0.071 0.376
Ba 0.620 0.563 0.050
Ba 0.109 0.258 0.111
Ba 0.590 0.332 0.306
Ba 0.162 0.067 0.723
Ba 0.131 0.859 0.984
Ba 0.139 0.478 0.849
Ba 0.106 0.633 0.260
Ba 0.701 0.365 0.666
Mg 0.242 0.721 0.601
Mg 0.411 0.959 0.546
Mg 0.589 0.877 0.404
Mg 0.816 0.084 0.548
Mg 0.922 0.403 0.471
Mg 0.447 0.601 0.453
Mg 0.241 0.439 0.571
Be 0.904 0.757 0.528
Be 0.392 0.231 0.499
As 0.051 0.916 0.557
As 0.075 0.604 0.491
As 0.555 0.391 0.494
As 0.567 0.097 0.439
As 0.588 0.759 0.533
As 0.091 0.238 0.558
Cl 0.854 0.855 0.317
Cl 0.857 0.573 0.730
Cl 0.359 0.753 0.121
Cl 0.874 0.368 0.980
Cl 0.885 0.674 0.918
Cl 0.368 0.057 0.049
Cl 0.342 0.526 0.683
Cl 0.336 0.861 0.317
Cl 0.853 0.455 0.178
Cl 0.585 0.046 0.659
Cl 0.376 0.368 0.980
Cl 0.397 0.976 0.858
Cl 0.890 0.969 0.850
Cl 0.350 0.447 0.176
Cl 0.238 0.793 0.730
Cl 0.849 0.141 0.238
Cl 0.039 0.359 0.345
Cl 0.350 0.149 0.238
Cl 0.873 0.057 0.045
Cl 0.396 0.666 0.910
Cl 0.924 0.264 0.793
Cl 0.871 0.751 0.122
Cl 0.407 0.271 0.785
Cl 0.535 0.599 0.320
Ba has 6 to 9 As/Cl at 2.96–3.83 Å (uncounted ones from 3.64); Mg has 4 or 5 As/Cl at 2.37–2.74 Å; Be has 3 As at 2.19–2.32 Å.
Volume 28.15 Å³/atom. Energy +12.2 meV/atom.
By those neighbours, the Ba polyhedra share corners, edges and faces with one another and form a three-dimensional network; the Mg polyhedra share corners and edges with one another and form sheets; no two Be share an anion. All the bonds between cations and anions together form a three-dimensional network.

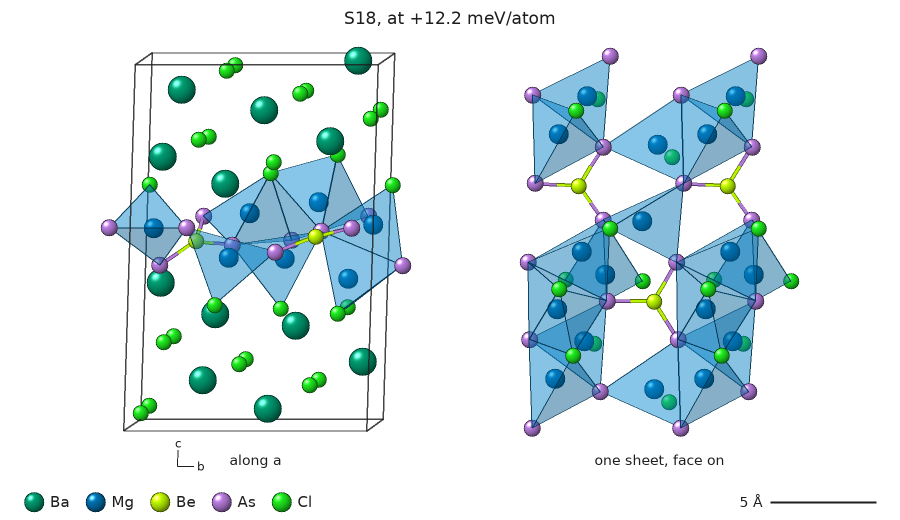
S18, at +12.2 meV/atom, seen along a (left) and as one sheet, face on (right), with its conventional cell outlined. Polyhedra are drawn round Mg, and the bonds of Ba are left out.

S19, with 51 atoms in the cell that was calculated:
P1; a 7.140, b 11.807, c 17.343, α 82.1, β 85.0, γ 89.2
Ba 0.627 0.187 0.925
Ba 0.562 0.933 0.185
Ba 0.653 0.838 0.775
Ba 0.041 0.050 0.373
Ba 0.590 0.569 0.044
Ba 0.087 0.257 0.111
Ba 0.557 0.312 0.308
Ba 0.202 0.136 0.735
Ba 0.107 0.869 0.985
Ba 0.132 0.502 0.838
Ba 0.033 0.613 0.257
Ba 0.744 0.364 0.640
Mg 0.224 0.963 0.563
Mg 0.156 0.740 0.463
Mg 0.786 0.669 0.581
Mg 0.620 0.852 0.453
Mg 0.741 0.059 0.552
Mg 0.099 0.358 0.463
Mg 0.622 0.556 0.442
Be 0.340 0.194 0.508
Be 0.270 0.514 0.544
As 0.916 0.867 0.538
As 0.444 0.681 0.537
As 0.453 0.367 0.495
As 0.484 0.058 0.452
As 0.971 0.552 0.479
As 0.043 0.175 0.560
Cl 0.783 0.841 0.327
Cl 0.753 0.599 0.719
Cl 0.827 0.748 0.119
Cl 0.859 0.384 0.977
Cl 0.875 0.693 0.906
Cl 0.323 0.747 0.122
Cl 0.270 0.887 0.696
Cl 0.255 0.822 0.328
Cl 0.825 0.440 0.169
Cl 0.805 0.129 0.237
Cl 0.357 0.383 0.978
Cl 0.404 0.998 0.866
Cl 0.901 0.999 0.848
Cl 0.318 0.443 0.179
Cl 0.625 0.095 0.681
Cl 0.324 0.134 0.239
Cl 0.019 0.325 0.338
Cl 0.168 0.466 0.657
Cl 0.340 0.060 0.052
Cl 0.375 0.690 0.899
Cl 0.917 0.297 0.797
Cl 0.851 0.057 0.051
Cl 0.438 0.322 0.786
Cl 0.593 0.579 0.306
Ba has 7 to 9 As/Cl at 3.00–3.80 Å (uncounted ones from 3.84); Mg has 4 As/Cl at 2.36–2.79 Å; Be has 3 or 4 As/Cl at 2.04–2.50 Å.
Volume 28.29 Å³/atom. Energy +12.3 meV/atom.
By those neighbours, the Ba polyhedra share corners, edges and faces with one another and form a three-dimensional network; the Mg polyhedra share corners and edges with one another and form sheets; the Be polyhedra share corners with one another and form isolated groups. All the bonds between cations and anions together form a three-dimensional network.

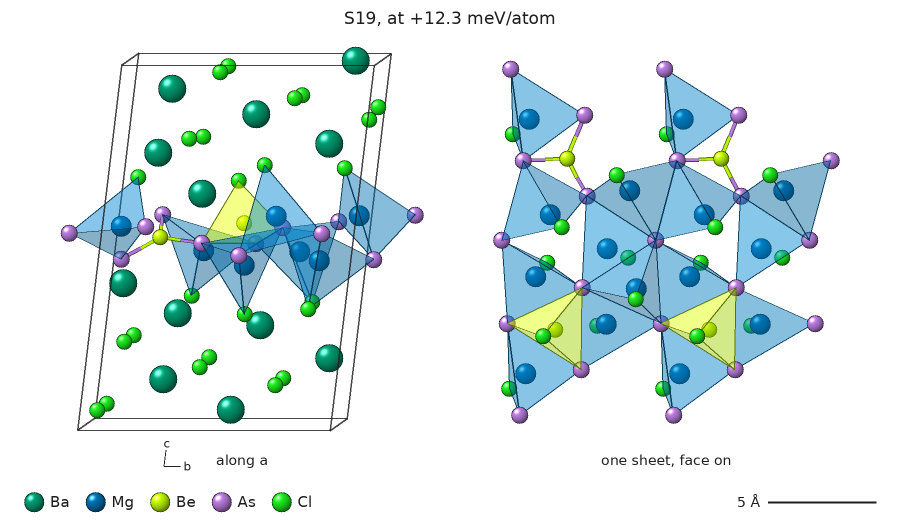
S19, at +12.3 meV/atom, seen along a (left) and as one sheet, face on (right), with its conventional cell outlined. Polyhedra are drawn round Mg and Be where four to nine neighbours enclose it, and the bonds of Ba are left out.

The lowest state's formation energy from the elements is -2.157 eV per atom. It lies at +80.1 meV/atom against the lowest mixture of the competing phases that were tried. At 0 K in this potential, Ba12Mg7Be2As6Cl24 is unstable against decomposition into Mg3As2, MgBe2As2 and BaCl2. In this potential, at 100, 200, 300, 450, 600, 750 and 900 K Ba12Mg7Be2As6Cl24 is unstable, and would split into BaCl2, Mg3As2 and MgBe2As2.
